# The melt: density, structure, diffusion, conductivity and viscosity: LiAgH2O2, polymorph S2

The nominal charges in LiAgH2O2 are Li +1, Ag +1, H +1 and O -2.

Classical molecular dynamics of the melt in a learned interatomic potential, with diffusion from mean squared displacements and viscosity from the Green–Kubo relation. A melt has no memory of a polymorph, so this holds for the composition. The box holds 432 atoms for 41 ps, so the melt cannot part into two liquids or lose a gas as a real one might, and diffusion in so small a box is somewhat too slow. The nuclei are classical, and the potential has no explicit electrons.

A box of 432 atoms was melted at 1232 K and drawn out into a cube. Copies were run at 1.05, 1.2 and 1.35 times 860 K, from which a slab of polymorph S2 showed signs of melting beside its melt in the runs on the crystal. The melting point may lie well below that. Each settled for 6 ps and was measured for 10 ps at zero pressure, and then ran for 25 ps at its mean volume with a weak thermostat. The time step was 0.8 fs.

A run is left out if it swelled to over 2.5 times the volume of the crystal at rest, as when something boils off, or if its volume drifted steadily by over 6% from the first three tenths of the measured stretch to the last three. So is any run hotter than one that swelled.

| T (K) | Volume over the crystal's | Drift (%) | Kept |
| --- | --- | --- | --- |
| 900 | 1.27 ± 0.01 | -1.3 | yes |
| 1030 | 1.35 ± 0.03 | 4.4 | yes |
| 1160 | 1.39 ± 0.03 | 6.2 | no |

At 1030 K the volume still changed by over 3%, so the values there are rough.

## Density and heat capacity

The enthalpy is measured from the crystal at rest, whose volume is 9.42 Å³ per atom. Errors are from five blocks, and are doubled, since a melt's blocks are correlated. The density is 1.66054 × 24.804/V, where 24.804 is the mean atomic mass.

| T set (K) | T found (K) | Enthalpy (meV/atom) | V (Å³/atom) | Density (g/cm³) |
| --- | --- | --- | --- | --- |
| 900 | 889 | 348.2 ± 5.0 | 11.99 ± 0.11 | 3.434 ± 0.031 |
| 1030 | 1027 | 399.0 ± 3.9 | 12.74 ± 0.27 | 3.234 ± 0.069 |

A melt that is still settling, or boiling, shows a drift. These are successive tenths of each measured stretch, as the enthalpy and V.

| Tenth | 900 K | 1030 K |
| --- | --- | --- |
| 1 | 343.3, 12.18 | 391.6, 12.75 |
| 2 | 338.7, 12.17 | 394.6, 12.48 |
| 3 | 345.7, 11.93 | 396.8, 12.39 |
| 4 | 346.4, 11.98 | 399.9, 12.61 |
| 5 | 344.2, 11.92 | 403.8, 12.59 |
| 6 | 349.2, 11.78 | 406.3, 12.55 |
| 7 | 350.7, 12.18 | 403.6, 12.69 |
| 8 | 353.2, 11.91 | 398.1, 12.77 |
| 9 | 355.2, 12.01 | 395.8, 13.41 |
| 10 | 355.8, 11.87 | 398.9, 13.11 |

A straight line's slope is Σ (T − T̄) y / Σ (T − T̄)², with the temperatures found, and its error is from the points' errors or their scatter, whichever is larger. With y = ln V the expansion is 4.15/9522 = 436 ± 168 × 10⁻⁶/K, and with y the enthalpy the heat capacity is 3499/9522 = 0.3675 meV/K per atom, or 4.26 ± 0.54 k.

## Structure

g(r) is the density of one element's atoms at a distance r from another's, over their mean density. It was gathered in steps of 0.05 Å, and is printed in steps of 0.1 Å from the first that isn't empty.

At 900 K:

| r (Å) | H–H | H–Li | H–O | H–Ag | Li–Li | Li–O | Li–Ag | O–O | O–Ag | Ag–Ag |
| --- | --- | --- | --- | --- | --- | --- | --- | --- | --- | --- |
| 0.85 | 0 | 0 | 1.36 | 0 | 0 | 0 | 0 | 0 | 0 | 0 |
| 0.95 | 0 | 0 | 21.43 | 0 | 0 | 0 | 0 | 0 | 0 | 0 |
| 1.05 | 0 | 0 | 7.29 | 0 | 0 | 0 | 0 | 0 | 0 | 0 |
| 1.15 | 0 | 0 | 0.18 | 0 | 0 | 0 | 0 | 0 | 0 | 0 |
| 1.25 | 0.01 | 0 | 0.02 | 0 | 0 | 0 | 0 | 0 | 0 | 0 |
| 1.35 | 0.09 | 0 | 0.04 | 0 | 0 | 0 | 0 | 0 | 0 | 0 |
| 1.45 | 0.26 | 0.01 | 0.07 | 0 | 0 | 0 | 0 | 0 | 0 | 0 |
| 1.55 | 0.52 | 0.03 | 0.13 | 0 | 0 | 0.08 | 0 | 0 | 0 | 0 |
| 1.65 | 0.47 | 0.11 | 0.19 | 0 | 0 | 0.92 | 0 | 0 | 0 | 0 |
| 1.75 | 0.51 | 0.27 | 0.27 | 0 | 0 | 3.40 | 0 | 0 | 0 | 0 |
| 1.85 | 0.59 | 0.53 | 0.32 | 0.02 | 0.01 | 5.53 | 0 | 0 | 0.06 | 0 |
| 1.95 | 0.72 | 1.01 | 0.40 | 0.07 | 0.03 | 5.31 | 0 | 0 | 0.87 | 0 |
| 2.05 | 0.80 | 1.53 | 0.41 | 0.20 | 0.09 | 3.83 | 0 | 0 | 2.87 | 0 |
| 2.15 | 0.93 | 1.87 | 0.43 | 0.45 | 0.32 | 2.36 | 0 | 0 | 3.58 | 0 |
| 2.25 | 0.92 | 2.29 | 0.50 | 0.91 | 0.61 | 1.48 | 0.01 | 0 | 2.49 | 0 |
| 2.35 | 0.94 | 2.51 | 0.54 | 1.47 | 1.10 | 0.95 | 0.08 | 0.02 | 1.63 | 0 |
| 2.45 | 0.98 | 2.38 | 0.58 | 2.01 | 1.49 | 0.73 | 0.20 | 0.10 | 1.10 | 0.05 |
| 2.55 | 0.91 | 2.29 | 0.67 | 2.17 | 1.86 | 0.49 | 0.36 | 0.24 | 0.83 | 0.38 |
| 2.65 | 0.88 | 1.93 | 0.72 | 2.15 | 1.95 | 0.40 | 0.63 | 0.50 | 0.70 | 1.03 |
| 2.75 | 0.89 | 1.64 | 0.82 | 1.76 | 2.03 | 0.40 | 0.87 | 0.80 | 0.61 | 1.55 |
| 2.85 | 0.84 | 1.26 | 0.88 | 1.38 | 1.84 | 0.38 | 1.12 | 1.14 | 0.70 | 2.04 |
| 2.95 | 0.89 | 0.98 | 0.93 | 1.27 | 1.78 | 0.39 | 1.30 | 1.50 | 0.69 | 2.17 |
| 3.05 | 0.80 | 0.86 | 0.99 | 1.09 | 1.59 | 0.44 | 1.40 | 1.73 | 0.73 | 1.95 |
| 3.15 | 0.88 | 0.77 | 1.03 | 0.98 | 1.46 | 0.49 | 1.44 | 1.86 | 0.79 | 1.88 |
| 3.25 | 0.93 | 0.72 | 1.10 | 0.93 | 1.48 | 0.54 | 1.36 | 1.82 | 0.79 | 1.80 |
| 3.35 | 0.89 | 0.72 | 1.18 | 0.86 | 1.38 | 0.60 | 1.31 | 1.82 | 0.87 | 1.54 |
| 3.45 | 0.93 | 0.70 | 1.22 | 0.80 | 1.23 | 0.67 | 1.24 | 1.61 | 0.89 | 1.33 |
| 3.55 | 0.94 | 0.71 | 1.29 | 0.81 | 1.13 | 0.73 | 1.15 | 1.46 | 0.87 | 1.25 |
| 3.65 | 0.99 | 0.74 | 1.30 | 0.81 | 0.99 | 0.80 | 1.18 | 1.28 | 0.95 | 1.24 |
| 3.75 | 1.01 | 0.77 | 1.30 | 0.80 | 0.95 | 0.87 | 1.04 | 1.16 | 0.97 | 1.01 |
| 3.85 | 1.03 | 0.78 | 1.30 | 0.83 | 0.91 | 0.93 | 1.03 | 1.10 | 0.95 | 1.00 |
| 3.95 | 1.08 | 0.86 | 1.25 | 0.83 | 0.80 | 1.00 | 0.98 | 1.05 | 1.02 | 0.93 |
| 4.05 | 1.08 | 0.85 | 1.23 | 0.87 | 0.73 | 1.08 | 0.90 | 1.08 | 0.95 | 0.93 |
| 4.15 | 1.11 | 0.94 | 1.15 | 0.87 | 0.76 | 1.14 | 0.91 | 1.08 | 1.00 | 0.84 |
| 4.25 | 1.13 | 0.97 | 1.10 | 0.92 | 0.74 | 1.16 | 0.87 | 1.00 | 1.03 | 0.80 |
| 4.35 | 1.13 | 0.99 | 1.05 | 0.98 | 0.74 | 1.16 | 0.81 | 0.92 | 1.06 | 0.80 |
| 4.45 | 1.13 | 1.07 | 1.02 | 0.96 | 0.73 | 1.17 | 0.80 | 0.82 | 1.10 | 0.75 |
| 4.55 | 1.12 | 1.08 | 0.99 | 0.98 | 0.73 | 1.21 | 0.84 | 0.75 | 1.10 | 0.76 |
| 4.65 | 1.05 | 1.07 | 0.93 | 1.01 | 0.87 | 1.20 | 0.88 | 0.75 | 1.09 | 0.83 |
| 4.75 | 1.07 | 1.13 | 0.90 | 1.06 | 0.77 | 1.20 | 0.87 | 0.74 | 1.12 | 0.91 |
| 4.85 | 1.05 | 1.14 | 0.88 | 1.04 | 0.92 | 1.17 | 0.93 | 0.74 | 1.12 | 0.87 |
| 4.95 | 1.00 | 1.12 | 0.86 | 1.05 | 0.89 | 1.16 | 0.99 | 0.74 | 1.11 | 0.91 |
| 5.05 | 0.97 | 1.15 | 0.83 | 1.07 | 0.99 | 1.13 | 0.96 | 0.81 | 1.08 | 0.98 |
| 5.15 | 0.96 | 1.11 | 0.86 | 1.08 | 1.03 | 1.07 | 1.01 | 0.84 | 1.07 | 0.96 |
| 5.25 | 0.93 | 1.08 | 0.86 | 1.08 | 1.03 | 1.05 | 1.02 | 0.89 | 1.01 | 1.00 |
| 5.35 | 0.93 | 1.09 | 0.87 | 1.08 | 1.06 | 0.98 | 1.05 | 0.92 | 0.99 | 0.98 |
| 5.45 | 0.92 | 1.06 | 0.89 | 1.04 | 1.07 | 0.95 | 1.09 | 0.94 | 0.99 | 1.07 |
| 5.55 | 0.92 | 1.03 | 0.92 | 1.06 | 1.06 | 0.92 | 1.09 | 1.00 | 0.96 | 0.99 |
| 5.65 | 0.93 | 1.01 | 0.94 | 0.98 | 1.11 | 0.90 | 1.11 | 1.05 | 0.94 | 1.00 |
| 5.75 | 0.92 | 0.98 | 0.95 | 1.01 | 1.03 | 0.90 | 1.10 | 1.06 | 0.95 | 1.03 |
| 5.85 | 0.94 | 1.01 | 0.99 | 1.01 | 1.05 | 0.90 | 1.11 | 1.07 | 0.95 | 1.03 |
| 5.95 | 0.94 | 0.97 | 1.01 | 1.00 | 1.02 | 0.89 | 1.11 | 1.10 | 0.95 | 1.06 |

At 1030 K:

| r (Å) | H–H | H–Li | H–O | H–Ag | Li–Li | Li–O | Li–Ag | O–O | O–Ag | Ag–Ag |
| --- | --- | --- | --- | --- | --- | --- | --- | --- | --- | --- |
| 0.85 | 0 | 0 | 1.37 | 0 | 0 | 0 | 0 | 0 | 0 | 0 |
| 0.95 | 0 | 0 | 23.08 | 0 | 0 | 0 | 0 | 0 | 0 | 0 |
| 1.05 | 0 | 0 | 7.52 | 0 | 0 | 0 | 0 | 0 | 0 | 0 |
| 1.15 | 0 | 0 | 0.21 | 0 | 0 | 0 | 0 | 0 | 0 | 0 |
| 1.25 | 0.03 | 0 | 0.03 | 0 | 0 | 0 | 0 | 0 | 0 | 0 |
| 1.35 | 0.11 | 0 | 0.04 | 0 | 0 | 0 | 0 | 0 | 0 | 0 |
| 1.45 | 0.49 | 0 | 0.06 | 0 | 0 | 0.01 | 0 | 0 | 0 | 0 |
| 1.55 | 0.74 | 0.04 | 0.13 | 0 | 0 | 0.09 | 0 | 0 | 0 | 0 |
| 1.65 | 0.64 | 0.11 | 0.19 | 0 | 0 | 1.11 | 0 | 0 | 0 | 0 |
| 1.75 | 0.46 | 0.28 | 0.27 | 0 | 0 | 3.56 | 0 | 0 | 0 | 0 |
| 1.85 | 0.59 | 0.65 | 0.32 | 0.02 | 0.01 | 5.31 | 0 | 0 | 0.08 | 0 |
| 1.95 | 0.72 | 0.99 | 0.34 | 0.08 | 0.06 | 5.29 | 0 | 0 | 1.07 | 0 |
| 2.05 | 0.81 | 1.56 | 0.41 | 0.19 | 0.08 | 3.74 | 0 | 0 | 3.08 | 0 |
| 2.15 | 0.83 | 1.96 | 0.43 | 0.47 | 0.33 | 2.58 | 0 | 0 | 3.57 | 0 |
| 2.25 | 0.91 | 2.22 | 0.49 | 0.88 | 0.66 | 1.52 | 0.02 | 0 | 2.51 | 0 |
| 2.35 | 0.92 | 2.49 | 0.52 | 1.36 | 1.11 | 1.07 | 0.08 | 0.05 | 1.74 | 0.01 |
| 2.45 | 0.94 | 2.47 | 0.60 | 1.73 | 1.43 | 0.76 | 0.17 | 0.12 | 1.06 | 0.08 |
| 2.55 | 0.88 | 2.32 | 0.66 | 1.98 | 1.85 | 0.54 | 0.35 | 0.27 | 0.78 | 0.50 |
| 2.65 | 0.94 | 2.07 | 0.72 | 1.90 | 1.91 | 0.48 | 0.53 | 0.52 | 0.64 | 1.23 |
| 2.75 | 0.90 | 1.67 | 0.81 | 1.66 | 1.99 | 0.45 | 0.75 | 0.80 | 0.64 | 1.88 |
| 2.85 | 0.90 | 1.26 | 0.88 | 1.33 | 1.89 | 0.44 | 0.98 | 1.15 | 0.60 | 2.51 |
| 2.95 | 0.94 | 1.07 | 0.90 | 1.18 | 1.93 | 0.41 | 1.09 | 1.39 | 0.64 | 2.29 |
| 3.05 | 0.92 | 0.86 | 0.99 | 1.00 | 1.85 | 0.45 | 1.17 | 1.64 | 0.72 | 2.18 |
| 3.15 | 0.92 | 0.77 | 1.04 | 0.91 | 1.71 | 0.50 | 1.20 | 1.70 | 0.72 | 2.11 |
| 3.25 | 0.93 | 0.71 | 1.09 | 0.89 | 1.63 | 0.52 | 1.21 | 1.76 | 0.77 | 1.92 |
| 3.35 | 0.95 | 0.72 | 1.15 | 0.82 | 1.53 | 0.60 | 1.23 | 1.65 | 0.81 | 1.71 |
| 3.45 | 0.95 | 0.73 | 1.25 | 0.80 | 1.33 | 0.67 | 1.14 | 1.62 | 0.85 | 1.45 |
| 3.55 | 0.99 | 0.73 | 1.24 | 0.77 | 1.18 | 0.70 | 1.12 | 1.44 | 0.86 | 1.41 |
| 3.65 | 1.01 | 0.77 | 1.30 | 0.79 | 1.20 | 0.78 | 1.04 | 1.32 | 0.90 | 1.30 |
| 3.75 | 1.02 | 0.76 | 1.30 | 0.79 | 1.14 | 0.84 | 0.98 | 1.18 | 0.90 | 1.19 |
| 3.85 | 1.06 | 0.83 | 1.29 | 0.82 | 1.05 | 0.95 | 0.88 | 1.12 | 0.94 | 1.04 |
| 3.95 | 1.08 | 0.86 | 1.27 | 0.84 | 0.83 | 1.03 | 0.96 | 1.10 | 0.93 | 0.99 |
| 4.05 | 1.08 | 0.91 | 1.22 | 0.83 | 0.90 | 1.04 | 0.83 | 1.16 | 0.96 | 1.03 |
| 4.15 | 1.14 | 0.96 | 1.14 | 0.89 | 0.79 | 1.08 | 0.82 | 1.13 | 0.98 | 0.96 |
| 4.25 | 1.13 | 0.96 | 1.11 | 0.88 | 0.80 | 1.16 | 0.75 | 1.05 | 0.99 | 0.94 |
| 4.35 | 1.10 | 1.05 | 1.07 | 0.93 | 0.74 | 1.18 | 0.77 | 0.96 | 1.06 | 0.93 |
| 4.45 | 1.10 | 1.08 | 1.07 | 0.92 | 0.76 | 1.21 | 0.80 | 0.85 | 1.09 | 0.86 |
| 4.55 | 1.11 | 1.09 | 1.01 | 0.96 | 0.77 | 1.22 | 0.80 | 0.79 | 1.09 | 0.95 |
| 4.65 | 1.08 | 1.11 | 0.97 | 0.97 | 0.81 | 1.23 | 0.80 | 0.77 | 1.11 | 0.85 |
| 4.75 | 1.07 | 1.17 | 0.93 | 1.01 | 0.84 | 1.24 | 0.81 | 0.76 | 1.13 | 0.92 |
| 4.85 | 1.02 | 1.17 | 0.89 | 1.02 | 0.89 | 1.20 | 0.88 | 0.76 | 1.11 | 0.88 |
| 4.95 | 0.98 | 1.16 | 0.87 | 1.07 | 0.98 | 1.16 | 0.90 | 0.78 | 1.11 | 0.95 |
| 5.05 | 0.99 | 1.12 | 0.87 | 1.04 | 0.98 | 1.15 | 0.94 | 0.81 | 1.11 | 0.98 |
| 5.15 | 0.95 | 1.13 | 0.86 | 1.08 | 1.02 | 1.07 | 0.94 | 0.83 | 1.05 | 1.05 |
| 5.25 | 0.98 | 1.13 | 0.87 | 1.08 | 1.09 | 1.04 | 0.95 | 0.85 | 1.02 | 0.99 |
| 5.35 | 0.92 | 1.12 | 0.88 | 1.08 | 1.10 | 1.01 | 0.98 | 0.93 | 1.01 | 0.99 |
| 5.45 | 0.95 | 1.05 | 0.89 | 1.06 | 1.12 | 0.98 | 1.03 | 0.97 | 0.99 | 1.06 |
| 5.55 | 0.93 | 1.05 | 0.92 | 1.09 | 1.09 | 0.96 | 1.06 | 0.99 | 0.98 | 1.05 |
| 5.65 | 0.90 | 1.04 | 0.93 | 1.01 | 1.05 | 0.93 | 1.04 | 1.00 | 0.95 | 1.06 |
| 5.75 | 0.92 | 0.99 | 0.95 | 1.02 | 1.10 | 0.92 | 1.06 | 1.04 | 0.93 | 1.08 |
| 5.85 | 0.94 | 0.98 | 0.99 | 1.02 | 1.11 | 0.93 | 1.07 | 1.04 | 0.92 | 1.07 |
| 5.95 | 0.98 | 0.94 | 0.99 | 1.00 | 1.05 | 0.90 | 1.06 | 1.08 | 0.93 | 1.07 |

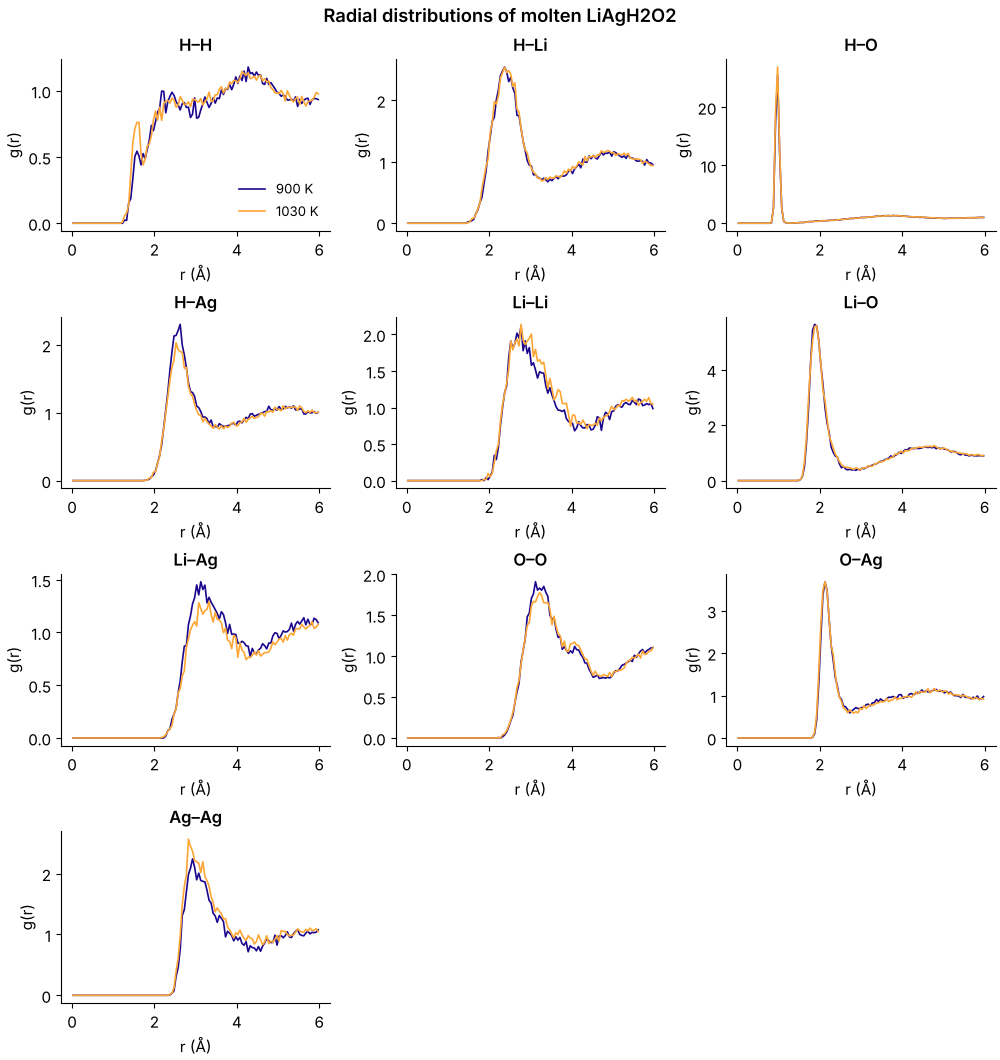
The radial distribution of each pair of elements in molten LiAgH2O2, at 900 and 1030 K.

The number of neighbours is the integral of 4πr²ρ g(r) out to the minimum after the first peak, on the finer steps. A peak under 0.8 doesn't count, and a pair is left out unless g(r), smoothed, then falls to under 1 and under 0.6 of the peak within the range gathered.

| T (K) | Pair | Peak (Å) | Height | Minimum (Å) | Of the second round the first | Of the first round the second |
| --- | --- | --- | --- | --- | --- | --- |
| 900 | H–Li | 2.38 | 2.5 | 3.45 | 2.74 | 5.47 |
| 1030 | H–Li | 2.38 | 2.5 | 3.35 | 2.49 | 4.98 |
| 900 | H–O | 0.98 | 25.6 | 1.30 | 1.00 | 1.00 |
| 1030 | H–O | 0.98 | 26.9 | 1.35 | 1.00 | 1.00 |
| 900 | H–Ag | 2.62 | 2.3 | 3.55 | 2.56 | 5.12 |
| 1030 | H–Ag | 2.53 | 2.0 | 3.70 | 2.50 | 5.01 |
| 900 | Li–Li | 2.78 | 2.1 | 4.50 | 5.25 | 5.25 |
| 1030 | Li–Li | 2.78 | 2.1 | 4.45 | 5.21 | 5.21 |
| 900 | Li–O | 1.88 | 5.6 | 2.90 | 3.79 | 1.89 |
| 1030 | Li–O | 1.93 | 5.6 | 3.00 | 3.80 | 1.90 |
| 900 | Li–Ag | 3.12 | 1.5 | 4.45 | 4.39 | 4.39 |
| 900 | O–O | 3.12 | 1.9 | 4.80 | 12.16 | 12.16 |
| 1030 | O–O | 3.23 | 1.8 | 4.75 | 11.26 | 11.26 |
| 900 | O–Ag | 2.12 | 3.7 | 2.75 | 1.27 | 2.55 |
| 1030 | O–Ag | 2.12 | 3.7 | 2.85 | 1.30 | 2.61 |
| 900 | Ag–Ag | 2.93 | 2.2 | 4.50 | 5.17 | 5.17 |
| 1030 | Ag–Ag | 2.83 | 2.6 | 4.70 | 6.10 | 6.10 |

## Diffusion

The mean squared displacement of H, in Å²:

| Time (ps) | 900 K | 1030 K |
| --- | --- | --- |
| 0.1 | 0.95 | 1.17 |
| 0.2 | 1.50 | 1.90 |
| 0.3 | 1.94 | 2.51 |
| 0.5 | 2.74 | 3.60 |
| 0.7 | 3.43 | 4.60 |
| 1.1 | 4.61 | 6.45 |
| 1.7 | 6.18 | 9.00 |
| 2.5 | 8.29 | 12.15 |
| 3.8 | 11.60 | 17.40 |
| 5.0 | 14.97 | 22.05 |
| 6.2 | 18.35 | 27.13 |
| 7.5 | 22.34 | 32.39 |
| 8.8 | 26.29 | 37.76 |
| 10.0 | 30.07 | 43.12 |

The mean squared displacement of Li, in Å²:

| Time (ps) | 900 K | 1030 K |
| --- | --- | --- |
| 0.1 | 0.62 | 0.76 |
| 0.2 | 1.03 | 1.34 |
| 0.3 | 1.40 | 1.86 |
| 0.5 | 2.11 | 2.85 |
| 0.7 | 2.78 | 3.81 |
| 1.1 | 4.12 | 5.72 |
| 1.7 | 6.12 | 8.55 |
| 2.5 | 8.84 | 12.24 |
| 3.8 | 13.01 | 18.31 |
| 5.0 | 16.89 | 23.88 |
| 6.2 | 21.19 | 29.40 |
| 7.5 | 25.68 | 34.93 |
| 8.8 | 30.14 | 40.62 |
| 10.0 | 34.45 | 46.38 |

The mean squared displacement of O, in Å²:

| Time (ps) | 900 K | 1030 K |
| --- | --- | --- |
| 0.1 | 0.44 | 0.52 |
| 0.2 | 0.79 | 0.99 |
| 0.3 | 1.08 | 1.39 |
| 0.5 | 1.64 | 2.17 |
| 0.7 | 2.15 | 2.93 |
| 1.1 | 3.07 | 4.39 |
| 1.7 | 4.42 | 6.54 |
| 2.5 | 6.28 | 9.29 |
| 3.8 | 9.38 | 13.78 |
| 5.0 | 12.33 | 17.87 |
| 6.2 | 15.56 | 22.12 |
| 7.5 | 19.23 | 26.63 |
| 8.8 | 22.94 | 31.28 |
| 10.0 | 26.67 | 35.88 |

The mean squared displacement of Ag, in Å²:

| Time (ps) | 900 K | 1030 K |
| --- | --- | --- |
| 0.1 | 0.17 | 0.19 |
| 0.2 | 0.54 | 0.59 |
| 0.3 | 0.93 | 1.03 |
| 0.5 | 1.61 | 1.85 |
| 0.7 | 2.20 | 2.57 |
| 1.1 | 3.30 | 3.91 |
| 1.7 | 4.96 | 5.86 |
| 2.5 | 7.14 | 8.35 |
| 3.8 | 10.67 | 12.25 |
| 5.0 | 14.16 | 15.87 |
| 6.2 | 17.82 | 19.60 |
| 7.5 | 21.61 | 23.16 |
| 8.8 | 25.15 | 26.94 |
| 10.0 | 28.54 | 30.44 |

D is a sixth of the slope between a tenth and four tenths of the run, with an error from resampling the atoms. The table has it in 10⁻⁵ cm²/s, which is a tenth of an Å²/ps.

| Element | 900 K | 1030 K |
| --- | --- | --- |
| H | 4.86 ± 0.26 | 6.86 ± 0.46 |
| Li | 5.71 ± 0.43 | 7.53 ± 0.54 |
| O | 4.53 ± 0.26 | 5.88 ± 0.42 |
| Ag | 4.79 ± 0.35 | 4.90 ± 0.46 |

## Ionic conductivity

If the ions moved independently with their nominal charges, σ would be Σ N q² D / (V kT), which is 16.02 S/cm when q is in e, D in Å²/ps, V in Å³ and kT in eV. At 900 K that is 16.02 × (144 × 1² × 0.4862 + 72 × 1² × 0.5710 + 144 × 2² × 0.4535 + 72 × 1² × 0.4790)/(5179 × 0.0776) = 16.23 S/cm. Ions that are bound in a complex move together and carry less. So the second value uses the growth of the squared total dipole, Σ q r, between 1 and 3 ps, in the place of 6 t Σ N q² D. Its error is from five blocks.

| T (K) | Independent (S/cm) | Dipole's growth over 6 t V (e²/Å ps) | Together (S/cm) |
| --- | --- | --- | --- |
| 900 | 16.23 ± 0.63 | 1.64e-2 ± 4.49e-3 | 3.39 ± 0.93 |
| 1030 | 17.29 ± 0.83 | 1.61e-2 ± 1.88e-3 | 2.92 ± 0.34 |

## Viscosity

The viscosity is V/kT times the integral of a shear stress's correlation with itself. Five independent shear stresses were followed, each in two halves of the run, and the error is the standard error of those ten. The table has the integral in mPa s against its upper limit.

| Limit (ps) | 900 K | 1030 K |
| --- | --- | --- |
| 0.2 | 0.87 ± 0.07 | 0.92 ± 0.05 |
| 0.4 | 1.14 ± 0.11 | 1.08 ± 0.10 |
| 0.6 | 1.31 ± 0.15 | 1.21 ± 0.11 |
| 0.8 | 1.39 ± 0.20 | 1.25 ± 0.13 |
| 1.0 | 1.53 ± 0.25 | 1.25 ± 0.14 |
| 1.2 | 1.65 ± 0.25 | 1.37 ± 0.14 |
| 1.4 | 1.66 ± 0.24 | 1.41 ± 0.16 |
| 1.6 | 1.69 ± 0.24 | 1.48 ± 0.21 |
| 1.8 | 1.65 ± 0.24 | 1.52 ± 0.24 |
| 2.0 | 1.57 ± 0.26 | 1.48 ± 0.27 |
| 2.2 | 1.55 ± 0.27 | 1.47 ± 0.28 |
| 2.4 | 1.67 ± 0.31 | 1.44 ± 0.30 |
| 2.6 | 1.81 ± 0.34 | 1.45 ± 0.29 |
| 2.8 | 1.90 ± 0.37 | 1.46 ± 0.27 |
| 3.0 | 1.95 ± 0.41 | 1.59 ± 0.28 |
| 3.2 | 1.96 ± 0.48 | 1.63 ± 0.30 |
| 3.4 | 2.08 ± 0.54 | 1.70 ± 0.32 |
| 3.6 | 2.18 ± 0.59 | 1.67 ± 0.35 |
| 3.8 | 2.32 ± 0.61 | 1.56 ± 0.36 |
| 4.0 | 2.37 ± 0.62 | 1.51 ± 0.35 |

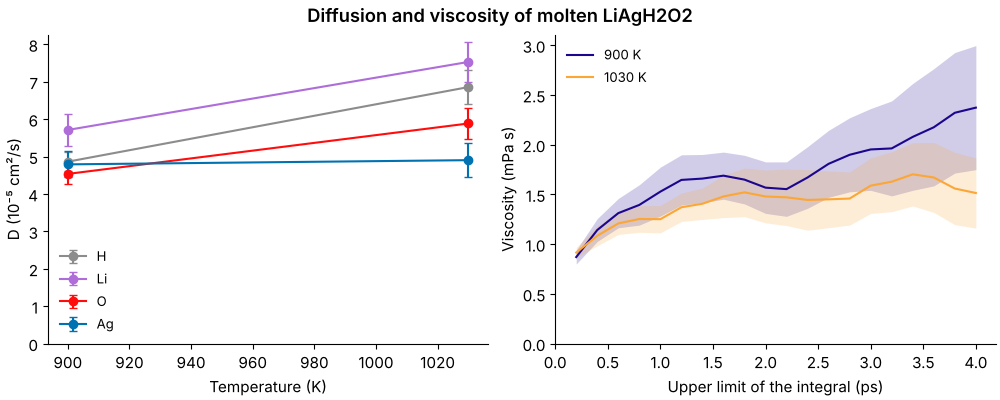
Each element's diffusion coefficient in molten LiAgH2O2 against temperature (left), and the Green–Kubo integral of its shear stress with its standard error (right). Its noise grows with the limit, so a viscosity is read from the first stretch that rises by under 15%, if there is one, and leaves out any later drift.

Noise grows with the limit, so the value taken is the mean over the first stretch, from 0.6, 1, 1.4 or 2 ps to twice that, in which the integral rises by under 15%. Half that stretch's change is added to its error in quadrature. Failing such a stretch the last is used, and gives only a lower limit if the rise is larger than the error. At 900 K it is 1.62 ± 0.25 mPa s, from 1 to 2 ps. At 1030 K it is 1.27 ± 0.15 mPa s, from 0.6 to 1.2 ps.
